# Piezoelectricity, polarisation and second harmonics: ZrTa2In3F23, polymorph F2

The nominal charges in ZrTa2In3F23 are Zr +4, Ta +5, In +3 and F -1.

The state of this polymorph that was run is F2-1.

## Strained cells

The point group 1 has no inversion centre, so a strain can polarise the crystal. The relaxed cell was strained in each of the six ways, in both senses, with the atoms held at their fractional places. Each cell gave its polarisation as a Berry phase, its stress and its forces, in r²SCAN+rVV10 in our DFT code, on a mesh of 5×3×2 k-points. Shears are engineering strains, and a positive stress is a tension. The phases are along the cell's three vectors, in cycles, and only their changes mean anything. For each cell our DFT code printed the axis, the mesh, and the electronic, ionic and total phases, and returned the stress in GPa, as xx, yy, zz, yz, xz and xy, and the forces in eV/Å:

```
strain xx +1%
b1 5×3×2 0.36547480 236.80886903 237.17434383
b2 5×3×2 -0.66915691 238.73348323 238.06432632
b3 5×3×2 0.70402425 240.27623376 240.98025801
stress 2.2343 0.8773 1.0111 0.3368 0.0705 0.0965
F1 0.04424 -0.01368 0.01369
F2 0.00681 -0.01284 0.04297
F3 -0.07212 -0.03790 0.02378
F4 -0.03747 -0.00420 0.02278
F5 -0.10372 0.04551 -0.00655
F6 0.22690 0.06067 0.09191
F7 -0.04423 0.07332 -0.02516
F8 -0.42951 -0.18543 -0.04238
F9 -0.14664 0.06950 0.15904
F10 -0.03659 0.01696 -0.01210
F11 0.02878 0.01303 -0.01976
F12 0.14014 -0.02341 0.03821
F13 -0.09978 0.10040 -0.01192
F14 -0.13033 -0.04512 -0.03132
F15 0.37568 0.18761 0.05914
F16 0.10395 -0.05631 -0.12624
F17 0.03471 -0.02119 -0.06443
F18 0.08588 -0.01540 0.00790
F19 0.07624 -0.01617 -0.03366
F20 0.07178 0.02119 -0.01710
F21 0.06166 -0.08913 0.04489
F22 -0.18376 -0.07679 -0.05423
F23 0.05868 -0.03508 0.05159
F24 -0.05105 -0.03881 0.03407
F25 -0.08694 0.11467 -0.06539
F26 0.11049 -0.01096 0.01942
F27 -0.02926 -0.00516 0.00007
F28 0.08437 0.03210 -0.02389
F29 -0.05507 0.03341 -0.03063
F30 -0.03722 -0.01536 -0.05566
F31 -0.10004 -0.07651 -0.04213
F32 -0.13625 0.05530 0.14967
F33 -0.06680 0.01728 0.00032
F34 0.03886 -0.00806 -0.06228
F35 0.13792 0.02465 0.03803
F36 -0.14084 0.07682 -0.04646
F37 0.01360 -0.02200 0.00661
F38 0.45732 0.00229 -0.06693
F39 0.11324 0.02922 0.06231
F40 0.39385 0.15986 0.10576
F41 -0.03628 -0.01282 0.00604
F42 -0.07035 0.06575 -0.02808
F43 -0.09230 -0.02186 -0.00695
F44 0.01407 -0.04788 0.02500
F45 -0.14654 -0.05179 -0.06576
F46 0.06781 -0.07572 0.05133
Zr1 0.02741 -0.04422 -0.00094
Zr2 0.00262 -0.03356 -0.01457
In1 0.04732 -0.03091 -0.05052
In2 -0.02304 0.03831 0.03981
In3 -0.00230 -0.00765 -0.01245
In4 -0.03246 0.01028 -0.00383
In5 0.02027 0.06251 0.06562
In6 -0.02209 -0.00905 0.00543
Ta1 0.16062 0.07050 -0.03826
Ta2 -0.13616 -0.03754 -0.03674
Ta3 -0.28667 -0.11284 -0.00093
Ta4 -0.16939 -0.08576 -0.06815

strain xx -1%
b1 5×3×2 0.36248897 236.80886903 237.17135800
b2 5×3×2 -0.67045390 238.73348323 238.06302933
b3 5×3×2 0.70342351 240.27623376 240.97965727
stress -2.3805 -0.9466 -1.0853 -0.3661 -0.0810 -0.1091
F1 -0.04591 0.01336 -0.01375
F2 -0.01091 0.01718 -0.04150
F3 0.07965 0.04344 -0.02309
F4 0.03831 0.00486 -0.02349
F5 0.11471 -0.05198 0.00232
F6 -0.24237 -0.06693 -0.10067
F7 0.04456 -0.07413 0.02607
F8 0.46200 0.20550 0.04724
F9 0.14928 -0.07200 -0.16619
F10 0.03732 -0.01628 0.01130
F11 -0.02973 -0.01288 0.02026
F12 -0.15431 0.02338 -0.04555
F13 0.10326 -0.10661 0.01312
F14 0.13464 0.04535 0.03401
F15 -0.39964 -0.20595 -0.06513
F16 -0.10519 0.05776 0.12989
F17 -0.03111 0.01915 0.06341
F18 -0.09492 0.01913 -0.00456
F19 -0.07810 0.01711 0.03470
F20 -0.08136 -0.02726 0.01354
F21 -0.06221 0.09079 -0.04601
F22 0.19624 0.08445 0.05973
F23 -0.06695 0.04152 -0.05183
F24 0.05566 0.04040 -0.03862
F25 0.08781 -0.11776 0.06804
F26 -0.12222 0.00868 -0.02554
F27 0.03002 0.00483 -0.00027
F28 -0.09319 -0.03254 0.02958
F29 0.06329 -0.03285 0.03825
F30 0.03773 0.01647 0.05735
F31 0.10169 0.07907 0.04398
F32 0.13828 -0.05752 -0.15548
F33 0.06903 -0.01777 -0.00087
F34 -0.03709 0.00587 0.06291
F35 -0.14159 -0.02642 -0.03928
F36 0.15255 -0.08538 0.04801
F37 -0.01413 0.02139 -0.00625
F38 -0.50361 -0.00188 0.07776
F39 -0.11593 -0.03116 -0.06266
F40 -0.42070 -0.17617 -0.11622
F41 0.04142 0.01105 -0.00990
F42 0.08126 -0.06753 0.03481
F43 0.09864 0.02509 0.00904
F44 -0.01400 0.04892 -0.02545
F45 0.15549 0.05657 0.07154
F46 -0.07621 0.08388 -0.05049
Zr1 -0.02932 0.05006 -0.00594
Zr2 0.00352 0.03704 0.01650
In1 -0.05319 0.03348 0.05424
In2 0.02514 -0.04166 -0.03936
In3 0.00445 0.00918 0.01418
In4 0.03547 -0.01005 0.00321
In5 -0.02559 -0.06840 -0.07075
In6 0.02535 0.00975 -0.00628
Ta1 -0.17682 -0.08335 0.04112
Ta2 0.14602 0.04785 0.03901
Ta3 0.32738 0.11594 -0.00722
Ta4 0.18615 0.09597 0.07724

strain yy +1%
b1 5×3×2 0.36163521 236.80886903 237.17050424
b2 5×3×2 -0.67018459 238.73348323 238.06329865
b3 5×3×2 0.70380766 240.27623376 240.98004142
stress 0.8786 2.2268 1.0714 -0.4220 0.0439 -0.0921
F1 0.05891 -0.16412 0.06811
F2 0.02653 -0.00518 0.03439
F3 -0.03017 -0.03321 0.01124
F4 -0.07498 0.06139 0.01003
F5 -0.02546 0.00780 -0.02169
F6 0.04489 0.01228 0.03482
F7 -0.10756 0.41211 -0.14715
F8 -0.12726 -0.10300 -0.02394
F9 -0.06064 0.06069 0.08048
F10 -0.03402 0.17922 -0.10916
F11 0.02195 -0.02351 0.01582
F12 0.01548 -0.06440 -0.00362
F13 -0.08301 0.10820 -0.03742
F14 -0.09624 -0.08014 -0.00248
F15 0.15734 0.14698 0.03197
F16 0.04520 -0.06786 -0.07852
F17 -0.00144 -0.02884 -0.04429
F18 0.01440 0.01144 0.02607
F19 0.07674 -0.01665 -0.01591
F20 0.02736 -0.00159 -0.02814
F21 0.11663 -0.33833 0.15943
F22 -0.05704 -0.05763 -0.01246
F23 0.03309 -0.01839 0.04504
F24 0.00008 -0.02306 0.00992
F25 -0.14866 0.31386 -0.08630
F26 0.00293 -0.04004 -0.02472
F27 -0.05293 -0.00400 -0.01478
F28 0.00035 0.07728 0.02322
F29 -0.01938 0.10719 0.02699
F30 0.02229 -0.06167 -0.11798
F31 -0.07873 -0.14099 -0.03189
F32 -0.05682 0.05085 0.07052
F33 -0.06422 0.15413 -0.06564
F34 0.00971 -0.01133 -0.03896
F35 0.09722 0.04776 0.01565
F36 -0.06219 0.04260 -0.02649
F37 0.03558 -0.03479 0.01672
F38 0.06406 -0.02448 -0.03342
F39 0.06398 -0.01890 0.04987
F40 0.11722 0.08832 0.04291
F41 -0.00735 -0.07102 -0.01339
F42 0.03322 0.10846 0.00790
F43 -0.02042 -0.04256 -0.00890
F44 0.06400 -0.43542 0.16962
F45 -0.04430 -0.03015 -0.01541
F46 0.05392 -0.04009 0.04183
Zr1 0.01733 0.00520 -0.06617
Zr2 0.02870 0.04983 0.00291
In1 -0.01353 0.02622 0.01607
In2 -0.03743 -0.05113 0.11118
In3 0.00806 -0.01794 0.00374
In4 0.00147 -0.02706 -0.03161
In5 -0.04702 -0.07622 0.03260
In6 0.03553 0.04174 0.00896
Ta1 0.11094 -0.10385 0.01125
Ta2 -0.13725 0.03332 -0.04171
Ta3 0.15427 -0.04471 0.00440
Ta4 -0.07130 0.15541 -0.04150

strain yy -1%
b1 5×3×2 0.36648047 236.80886903 237.17534950
b2 5×3×2 -0.66937820 238.73348323 238.06410504
b3 5×3×2 0.70363244 240.27623376 240.97986619
stress -0.9451 -2.3675 -1.1531 0.4725 -0.0502 0.1008
F1 -0.06486 0.17542 -0.07449
F2 -0.02908 0.00696 -0.03309
F3 0.03178 0.03443 -0.01196
F4 0.08073 -0.06930 -0.00702
F5 0.02723 -0.00803 0.02160
F6 -0.04409 -0.00993 -0.03412
F7 0.11873 -0.44264 0.16363
F8 0.13166 0.10472 0.02482
F9 0.06210 -0.06029 -0.08248
F10 0.03699 -0.19037 0.11894
F11 -0.02362 0.02869 -0.01943
F12 -0.01297 0.07055 0.00616
F13 0.09031 -0.11399 0.03756
F14 0.10532 0.08691 0.00219
F15 -0.16331 -0.15007 -0.03294
F16 -0.04600 0.06859 0.07959
F17 0.00256 0.02889 0.04418
F18 -0.01512 -0.01254 -0.02699
F19 -0.08218 0.02177 0.01311
F20 -0.02877 0.00139 0.02803
F21 -0.12651 0.35771 -0.17425
F22 0.05862 0.05862 0.01194
F23 -0.03638 0.01959 -0.04541
F24 -0.00410 0.02510 -0.00751
F25 0.16194 -0.33280 0.09490
F26 -0.00135 0.04318 0.02716
F27 0.05759 0.00390 0.01579
F28 0.00265 -0.08374 -0.02737
F29 0.01749 -0.11571 -0.03097
F30 -0.02368 0.06277 0.12064
F31 0.08718 0.15508 0.03255
F32 0.05816 -0.05119 -0.07131
F33 0.07025 -0.16528 0.07260
F34 -0.00736 0.00926 0.03725
F35 -0.10483 -0.05696 -0.01388
F36 0.06354 -0.04197 0.02780
F37 -0.03957 0.03476 -0.01758
F38 -0.06611 0.02479 0.03483
F39 -0.06886 0.01534 -0.04970
F40 -0.12088 -0.08959 -0.04383
F41 0.00681 0.07599 0.01509
F42 -0.03618 -0.11498 -0.00964
F43 0.01963 0.04392 0.00902
F44 -0.07093 0.46945 -0.18857
F45 0.04508 0.02974 0.01393
F46 -0.06055 0.04266 -0.04013
Zr1 -0.01927 -0.00861 0.06778
Zr2 -0.03216 -0.05590 -0.00187
In1 0.01615 -0.02900 -0.01496
In2 0.04300 0.05746 -0.11791
In3 -0.00844 0.01995 -0.00483
In4 -0.00079 0.02992 0.03253
In5 0.05095 0.08539 -0.03615
In6 -0.03880 -0.04658 -0.00957
Ta1 -0.12048 0.11924 -0.01792
Ta2 0.14604 -0.03835 0.04714
Ta3 -0.17165 0.05020 -0.00690
Ta4 0.07639 -0.17453 0.05202

strain zz +1%
b1 5×3×2 0.36436818 236.80886903 237.17323721
b2 5×3×2 -0.67009428 238.73348323 238.06338895
b3 5×3×2 0.70354469 240.27623376 240.97977844
stress 1.0115 1.0738 1.9691 0.0465 -0.1360 -0.0971
F1 0.04565 -0.03353 0.02504
F2 -0.02135 0.03502 0.17945
F3 0.00121 -0.01576 0.08911
F4 -0.04791 -0.01251 0.05072
F5 -0.00944 -0.01209 -0.07232
F6 0.06499 0.01736 0.02526
F7 -0.03499 0.12211 -0.09834
F8 -0.05373 -0.03484 -0.01468
F9 -0.18511 0.11037 0.29190
F10 -0.02820 0.08632 -0.05927
F11 0.01223 -0.02677 -0.03135
F12 0.03062 -0.03049 0.00283
F13 -0.06709 0.07325 -0.07064
F14 -0.05130 -0.03738 -0.01403
F15 0.04864 0.03263 0.03152
F16 0.18662 -0.12720 -0.37441
F17 0.02505 -0.05804 -0.13473
F18 0.02109 0.02423 0.01246
F19 0.06443 0.01704 -0.07362
F20 0.02030 0.00547 -0.11125
F21 0.04806 -0.12646 0.12214
F22 -0.06311 -0.04368 0.01024
F23 0.02639 -0.03383 0.16304
F24 -0.02287 -0.04112 0.08419
F25 -0.06001 0.10728 -0.09809
F26 0.00375 -0.03361 -0.03803
F27 -0.02080 0.01821 -0.00666
F28 0.03067 0.03586 -0.00044
F29 -0.02818 0.05356 0.02237
F30 -0.03131 -0.12065 -0.45079
F31 -0.06819 -0.08355 -0.01144
F32 -0.19457 0.09473 0.33144
F33 -0.05285 0.05734 -0.02982
F34 0.05158 -0.01906 -0.13306
F35 0.03765 0.00451 0.05755
F36 -0.07723 0.04323 -0.09665
F37 0.01823 -0.01160 0.02985
F38 0.09786 0.00328 -0.05782
F39 0.06436 -0.00683 0.10726
F40 0.08303 0.04597 0.05841
F41 -0.01540 -0.03014 -0.03758
F42 -0.00226 0.03633 0.01999
F43 -0.01521 0.00493 0.02826
F44 0.01701 -0.13511 0.11017
F45 -0.05937 -0.02138 -0.03616
F46 0.04800 -0.04176 0.10588
Zr1 -0.01197 0.00607 0.06746
Zr2 -0.00904 0.00856 0.01996
In1 -0.03000 -0.02188 -0.09119
In2 0.02554 -0.00834 -0.04154
In3 -0.00871 -0.01661 0.02740
In4 0.03368 0.00687 -0.06500
In5 0.02884 -0.01533 -0.00385
In6 0.00290 0.01285 -0.01207
Ta1 -0.15501 0.03228 0.15634
Ta2 0.13774 0.03034 -0.14412
Ta3 0.04449 0.09490 0.25918
Ta4 0.10460 -0.02134 -0.08043

strain zz -1%
b1 5×3×2 0.36371985 236.80886903 237.17258888
b2 5×3×2 -0.66947194 238.73348323 238.06401129
b3 5×3×2 0.70391764 240.27623376 240.98015140
stress -1.0848 -1.1503 -2.0946 -0.0590 0.1544 0.1080
F1 -0.04777 0.03307 -0.02343
F2 0.02723 -0.04034 -0.19372
F3 -0.00681 0.01426 -0.10041
F4 0.05055 0.01543 -0.05386
F5 0.00530 0.01602 0.08189
F6 -0.06442 -0.01740 -0.02196
F7 0.03515 -0.12560 0.10030
F8 0.05567 0.03685 0.01363
F9 0.19849 -0.11825 -0.30601
F10 0.02860 -0.08808 0.05711
F11 -0.01274 0.02635 0.03564
F12 -0.03021 0.03194 -0.00095
F13 0.06654 -0.07488 0.07703
F14 0.05349 0.03547 0.01690
F15 -0.04971 -0.03408 -0.03178
F16 -0.20239 0.13809 0.39653
F17 -0.03062 0.06419 0.14494
F18 -0.01822 -0.02762 -0.01571
F19 -0.06736 -0.01969 0.07744
F20 -0.01749 -0.00361 0.12288
F21 -0.04909 0.13066 -0.12423
F22 0.06062 0.04347 -0.01790
F23 -0.02449 0.03359 -0.17918
F24 0.02695 0.04277 -0.09003
F25 0.06172 -0.10998 0.10086
F26 -0.00221 0.03689 0.04110
F27 0.02135 -0.01946 0.00590
F28 -0.03145 -0.03817 -0.00023
F29 0.02916 -0.05672 -0.02238
F30 0.03485 0.13558 0.49171
F31 0.07064 0.08155 0.01703
F32 0.21021 -0.10263 -0.34929
F33 0.05525 -0.05837 0.02808
F34 -0.05765 0.02172 0.14172
F35 -0.03834 -0.00418 -0.06074
F36 0.07591 -0.04169 0.10836
F37 -0.01830 0.01188 -0.03101
F38 -0.09997 -0.00312 0.05976
F39 -0.06836 0.01167 -0.11485
F40 -0.08505 -0.04810 -0.05856
F41 0.01552 0.03191 0.04042
F42 0.00313 -0.03601 -0.02119
F43 0.01210 -0.00809 -0.03330
F44 -0.01758 0.13967 -0.11183
F45 0.05919 0.02095 0.03359
F46 -0.04877 0.04272 -0.11515
Zr1 0.00900 -0.00722 -0.07066
Zr2 0.00888 -0.00532 -0.01162
In1 0.03337 0.02521 0.09519
In2 -0.02327 0.01023 0.04184
In3 0.01069 0.01700 -0.03178
In4 -0.03731 -0.00753 0.06811
In5 -0.02765 0.01263 -0.00180
In6 -0.00193 -0.01225 0.01345
Ta1 0.16376 -0.03618 -0.16733
Ta2 -0.14527 -0.02964 0.15225
Ta3 -0.04797 -0.11148 -0.28909
Ta4 -0.11091 0.02392 0.08634

strain yz +2%
b1 5×3×2 0.36453266 236.80886903 237.17340169
b2 5×3×2 -0.66959324 238.73348323 238.06388999
b3 5×3×2 0.70298933 240.27623376 240.97922309
stress 0.6641 -0.9658 0.0472 1.9885 -0.1613 0.0652
F1 -0.10444 0.14432 -0.09035
F2 0.00272 0.06919 0.09969
F3 -0.01863 0.00604 -0.00274
F4 0.12171 0.01813 -0.04904
F5 -0.01270 -0.00605 -0.06187
F6 0.09531 0.06486 0.06025
F7 0.09402 -0.33711 0.20353
F8 -0.03794 -0.05291 -0.04742
F9 -0.14660 0.14258 0.20809
F10 0.05407 -0.24092 0.19576
F11 -0.03440 0.07599 -0.01244
F12 0.02087 -0.02796 -0.02561
F13 0.01867 -0.05050 0.08180
F14 0.04658 0.03426 -0.02900
F15 0.07121 0.06444 0.05015
F16 0.14634 -0.14049 -0.24909
F17 0.03966 -0.09782 -0.13046
F18 -0.01250 0.02354 0.06782
F19 -0.12670 -0.00959 0.05666
F20 0.02779 -0.04032 -0.01634
F21 -0.12466 0.33685 -0.23927
F22 -0.08377 -0.03730 -0.07336
F23 -0.03185 0.05538 -0.02571
F24 0.01394 0.01302 -0.02625
F25 0.08589 -0.20211 0.17057
F26 0.00382 -0.04863 -0.04691
F27 0.05584 -0.04775 0.02805
F28 -0.00436 0.07445 0.04431
F29 -0.04549 0.07950 0.07362
F30 -0.03525 -0.17046 -0.22425
F31 0.02679 0.00469 -0.09603
F32 -0.13489 0.10403 0.18720
F33 0.12686 -0.15301 0.12173
F34 0.04173 -0.06608 -0.07977
F35 -0.04284 -0.01016 -0.01689
F36 0.01511 -0.02937 0.04210
F37 -0.04316 0.04805 -0.04311
F38 0.02728 -0.05209 0.00440
F39 -0.01458 0.02556 -0.05217
F40 0.10522 0.08483 0.07493
F41 -0.01718 -0.04793 -0.03150
F42 -0.00066 0.03052 0.03026
F43 -0.02233 -0.03110 0.01861
F44 -0.05329 0.40389 -0.24207
F45 -0.06545 -0.03373 -0.04343
F46 -0.01293 0.06263 -0.03582
Zr1 -0.04223 -0.12812 0.04627
Zr2 0.09652 0.04431 0.03032
In1 0.00222 0.01343 -0.03645
In2 0.03384 0.19561 -0.06680
In3 0.04845 -0.00661 -0.03822
In4 -0.07115 -0.07128 0.00445
In5 0.02241 0.02166 -0.02687
In6 0.00234 -0.01836 -0.00079
Ta1 -0.19023 0.05087 0.09362
Ta2 0.13671 -0.02206 0.03405
Ta3 -0.11983 0.00934 0.18174
Ta4 0.06612 -0.12217 -0.04992

strain yz -2%
b1 5×3×2 0.36338393 236.80886903 237.17225296
b2 5×3×2 -0.66998414 238.73348323 238.06349909
b3 5×3×2 0.70449287 240.27623376 240.98072663
stress -0.7409 0.8233 -0.1634 -1.9568 0.1663 -0.0544
F1 0.09266 -0.13311 0.08554
F2 -0.00080 -0.07377 -0.11182
F3 0.02003 -0.00391 -0.00108
F4 -0.10997 -0.02043 0.03986
F5 0.01308 0.00764 0.06639
F6 -0.09522 -0.06035 -0.05796
F7 -0.08536 0.31145 -0.19636
F8 0.04061 0.05474 0.04991
F9 0.15753 -0.14625 -0.22172
F10 -0.04668 0.21939 -0.18055
F11 0.02974 -0.07079 0.01385
F12 -0.01499 0.03655 0.02895
F13 -0.01960 0.05365 -0.07484
F14 -0.03940 -0.03330 0.03301
F15 -0.07493 -0.06751 -0.05257
F16 -0.15640 0.14420 0.26645
F17 -0.04363 0.10379 0.14203
F18 0.01703 -0.02772 -0.07668
F19 0.11360 0.01194 -0.04609
F20 -0.02892 0.04155 0.02452
F21 0.11125 -0.30665 0.22440
F22 0.08665 0.03727 0.07094
F23 0.03150 -0.05564 0.01969
F24 -0.01517 -0.01110 0.02471
F25 -0.07837 0.18514 -0.16571
F26 0.00029 0.05596 0.05426
F27 -0.04838 0.04483 -0.02406
F28 0.00925 -0.08483 -0.05119
F29 0.04481 -0.09284 -0.08178
F30 0.03476 0.17330 0.24547
F31 -0.02269 -0.00406 0.10135
F32 0.14217 -0.10569 -0.19908
F33 -0.11351 0.13727 -0.11785
F34 -0.04364 0.06529 0.08607
F35 0.03709 0.00806 0.01318
F36 -0.01614 0.03249 -0.03882
F37 0.03650 -0.04401 0.03927
F38 -0.03147 0.05533 -0.00004
F39 0.00898 -0.02142 0.04236
F40 -0.11057 -0.08731 -0.07789
F41 0.01482 0.05506 0.03740
F42 -0.00357 -0.03669 -0.02960
F43 0.02152 0.03196 -0.02297
F44 0.04746 -0.37000 0.22971
F45 0.06678 0.02990 0.04217
F46 0.01203 -0.06609 0.03340
Zr1 0.05670 0.13814 -0.06073
Zr2 -0.08186 -0.06794 -0.04014
In1 -0.00759 -0.02450 0.03585
In2 -0.04585 -0.20040 0.06628
In3 -0.05135 0.01363 0.03942
In4 0.06483 0.07930 0.00689
In5 -0.02497 -0.00697 0.03318
In6 -0.01109 0.00911 -0.00174
Ta1 0.19487 -0.05437 -0.08923
Ta2 -0.13304 0.01639 -0.03841
Ta3 0.11776 0.00500 -0.18232
Ta4 -0.06914 0.11934 0.04471

strain xz +2%
b1 5×3×2 0.36629037 236.80886903 237.17515940
b2 5×3×2 -0.66951576 238.73348323 238.06396747
b3 5×3×2 0.70339649 240.27623376 240.97963025
stress 0.0917 0.0563 -0.3451 -0.1851 1.7962 0.7571
F1 0.04547 -0.05888 0.06610
F2 0.04723 -0.00643 -0.11522
F3 -0.01839 -0.01993 0.03985
F4 0.03160 0.08138 -0.07172
F5 0.05522 -0.02581 0.04687
F6 0.15590 0.05443 0.12323
F7 -0.05041 0.09284 -0.05377
F8 -0.14881 -0.04711 -0.06811
F9 0.31563 -0.16219 -0.37983
F10 -0.02512 0.02683 -0.04719
F11 -0.04051 -0.00945 0.02318
F12 0.11491 -0.03067 0.05011
F13 0.00179 -0.00479 -0.06311
F14 -0.05680 -0.00789 -0.04822
F15 0.15431 0.07256 0.08270
F16 -0.25140 0.14707 0.37516
F17 -0.08109 0.06513 0.14058
F18 -0.03527 -0.02581 -0.01378
F19 -0.07527 -0.06705 0.09466
F20 0.03895 0.02181 0.00793
F21 0.08128 -0.12453 0.08905
F22 -0.13261 -0.08414 -0.11076
F23 0.03515 -0.03236 -0.00742
F24 0.05822 0.06250 -0.08070
F25 -0.10947 0.07760 -0.08534
F26 0.07421 -0.02826 -0.01653
F27 0.00990 0.02094 -0.01823
F28 -0.08554 -0.04367 0.03832
F29 -0.06807 0.00031 -0.04590
F30 -0.08600 -0.04500 -0.04763
F31 -0.08071 -0.01117 -0.11128
F32 0.31716 -0.13964 -0.40109
F33 -0.01779 0.07886 -0.08868
F34 -0.11592 0.03720 0.16047
F35 0.06521 0.00420 0.03798
F36 -0.00573 0.02349 -0.06859
F37 -0.00043 -0.01367 0.01954
F38 -0.17883 0.03962 0.15076
F39 0.12992 0.03062 0.09025
F40 0.23647 0.09597 0.13225
F41 0.04265 0.02609 -0.00161
F42 -0.04625 0.04107 0.00153
F43 -0.05071 -0.02513 0.00011
F44 0.04112 -0.05048 0.02514
F45 -0.12869 -0.05157 -0.11183
F46 0.06300 0.00314 0.04378
Zr1 0.02088 -0.05133 -0.11772
Zr2 -0.00438 0.08499 -0.08941
In1 -0.11025 0.00391 -0.03970
In2 0.01252 0.03857 0.08792
In3 -0.02796 0.05751 -0.00483
In4 0.00798 -0.09672 0.09828
In5 0.08065 -0.00098 0.07813
In6 -0.00462 0.02039 -0.00694
Ta1 0.05333 -0.15610 -0.31936
Ta2 -0.15451 0.13717 0.22156
Ta3 0.06890 -0.11415 0.09403
Ta4 -0.16802 0.08872 0.21502

strain xz -2%
b1 5×3×2 0.36172902 236.80886903 237.17059805
b2 5×3×2 -0.67003337 238.73348323 238.06344986
b3 5×3×2 0.70403176 240.27623376 240.98026551
stress -0.2111 -0.1315 0.2356 0.1430 -1.7833 -0.7537
F1 -0.04877 0.05874 -0.06536
F2 -0.04657 0.00198 0.10370
F3 0.01864 0.02097 -0.05109
F4 -0.02897 -0.07762 0.06702
F5 -0.05086 0.02515 -0.03960
F6 -0.17280 -0.06000 -0.12917
F7 0.05182 -0.09740 0.05492
F8 0.15248 0.04792 0.06657
F9 -0.29251 0.14459 0.34638
F10 0.02847 -0.02602 0.04766
F11 0.03818 0.00871 -0.02157
F12 -0.12845 0.03390 -0.05545
F13 -0.00350 0.00299 0.06758
F14 0.06339 0.00336 0.05348
F15 -0.16004 -0.07414 -0.08193
F16 0.23614 -0.13304 -0.34467
F17 0.08138 -0.05857 -0.12894
F18 0.02764 0.02526 0.00999
F19 0.06899 0.06537 -0.08940
F20 -0.04291 -0.02196 -0.00274
F21 -0.08274 0.13144 -0.09294
F22 0.14243 0.08968 0.10946
F23 -0.03366 0.03158 0.00052
F24 -0.05111 -0.06161 0.06492
F25 0.11545 -0.08380 0.09052
F26 -0.08395 0.02931 0.01561
F27 -0.00853 -0.02082 0.01797
F28 0.07211 0.04210 -0.03182
F29 0.08055 -0.00141 0.05066
F30 0.08806 0.04498 0.04882
F31 0.08600 0.01350 0.11519
F32 -0.29422 0.12480 0.36441
F33 0.02402 -0.07993 0.08739
F34 0.11018 -0.03155 -0.14472
F35 -0.07221 -0.00231 -0.04171
F36 0.00289 -0.02217 0.07360
F37 -0.00195 0.01248 -0.01901
F38 0.16877 -0.04056 -0.15141
F39 -0.13633 -0.03138 -0.09929
F40 -0.25202 -0.10296 -0.13509
F41 -0.03200 -0.02647 -0.00300
F42 0.06010 -0.04623 0.00606
F43 0.05464 0.02669 -0.00215
F44 -0.04127 0.05293 -0.02742
F45 0.14264 0.05703 0.11895
F46 -0.06165 -0.00083 -0.05006
Zr1 -0.00073 0.04313 0.11267
Zr2 0.01562 -0.08985 0.08509
In1 0.10806 -0.00207 0.05116
In2 -0.02259 -0.03149 -0.08693
In3 0.02764 -0.05484 0.00503
In4 -0.01167 0.09276 -0.09664
In5 -0.10171 0.00535 -0.08173
In6 0.01052 -0.01586 0.01016
Ta1 -0.02607 0.16396 0.31275
Ta2 0.12932 -0.14717 -0.20704
Ta3 -0.07300 0.13096 -0.06800
Ta4 0.15665 -0.08959 -0.20935

strain xy +2%
b1 5×3×2 0.36649769 236.80886903 237.17536672
b2 5×3×2 -0.67200510 238.73348323 238.06147814
b3 5×3×2 0.70393075 240.27623376 240.98016451
stress 0.1491 -0.2410 -0.2420 0.0550 0.7496 1.5416
F1 -0.05926 0.09462 -0.07751
F2 -0.02935 0.02468 -0.04196
F3 -0.07311 -0.04428 0.01285
F4 -0.00786 -0.09809 0.07621
F5 0.11481 -0.06456 -0.00605
F6 0.18622 0.08394 0.09766
F7 0.12328 -0.23443 0.08567
F8 -0.33502 -0.24085 -0.01447
F9 0.12832 -0.10827 -0.14594
F10 0.04445 -0.03722 0.02859
F11 0.03188 0.02989 -0.02938
F12 0.02840 -0.02158 0.00042
F13 0.18066 -0.17765 0.04185
F14 -0.07937 -0.13221 -0.00087
F15 0.35145 0.28808 0.05003
F16 -0.10045 0.07785 0.14155
F17 -0.01803 0.02559 0.06402
F18 -0.07935 0.03836 -0.02319
F19 -0.01091 0.06750 -0.06061
F20 0.03888 0.02257 -0.02961
F21 -0.15794 0.24587 -0.11570
F22 -0.15997 -0.11180 -0.07187
F23 -0.07277 0.05449 -0.07823
F24 -0.03895 0.02164 0.03023
F25 0.18274 -0.30096 0.07077
F26 0.02003 -0.02694 -0.02037
F27 -0.00913 -0.06930 0.02379
F28 0.00370 -0.03539 -0.01431
F29 0.03451 0.01618 -0.02102
F30 -0.02364 0.04402 -0.05137
F31 -0.13270 -0.10626 -0.01155
F32 0.11304 -0.08672 -0.12651
F33 0.06409 -0.08346 0.08415
F34 -0.04340 0.02722 0.06504
F35 0.03331 0.13650 0.00254
F36 0.16885 -0.11081 0.06771
F37 -0.01529 0.05443 -0.02324
F38 -0.00378 0.05954 0.04629
F39 0.02947 0.07435 0.01746
F40 0.30225 0.21303 0.08223
F41 0.02777 0.02187 0.00776
F42 0.07765 0.08799 0.00191
F43 -0.03956 -0.03939 -0.00172
F44 -0.08634 0.13725 -0.04625
F45 -0.13357 -0.10065 -0.07076
F46 -0.15428 0.11610 -0.03161
Zr1 -0.11072 0.05389 0.00029
Zr2 -0.15522 0.18053 0.07546
In1 -0.04099 -0.03767 0.01889
In2 0.09662 -0.10095 0.00651
In3 -0.02623 0.03051 0.06184
In4 0.04430 -0.03730 -0.07406
In5 0.16456 -0.16015 -0.00822
In6 -0.04051 0.07230 0.01167
Ta1 0.07337 0.26130 -0.18209
Ta2 -0.09058 -0.31044 0.13816
Ta3 -0.21634 0.37222 -0.11323
Ta4 -0.11995 -0.15699 0.08018

strain xy -2%
b1 5×3×2 0.36171312 236.80886903 237.17058215
b2 5×3×2 -0.66761408 238.73348323 238.06586915
b3 5×3×2 0.70354144 240.27623376 240.97977520
stress -0.2615 0.1442 0.1678 -0.0643 -0.7609 -1.5442
F1 0.05714 -0.09066 0.07620
F2 0.01729 -0.01643 0.04454
F3 0.08366 0.05063 -0.00969
F4 0.00967 0.09876 -0.07989
F5 -0.10481 0.06142 0.00282
F6 -0.19533 -0.08571 -0.10461
F7 -0.12338 0.22109 -0.08019
F8 0.36812 0.25632 0.02050
F9 -0.12349 0.10531 0.13799
F10 -0.04351 0.03782 -0.02932
F11 -0.03223 -0.03454 0.03129
F12 -0.02440 0.02719 0.00298
F13 -0.16467 0.15626 -0.03390
F14 0.09142 0.14147 -0.00043
F15 -0.39039 -0.31018 -0.05891
F16 0.09773 -0.07461 -0.13592
F17 0.01947 -0.02544 -0.06297
F18 0.07607 -0.03621 0.02343
F19 0.00814 -0.06330 0.06062
F20 -0.04820 -0.02520 0.02686
F21 0.15375 -0.22921 0.10689
F22 0.17483 0.11932 0.08152
F23 0.05636 -0.04293 0.07810
F24 0.03482 -0.01151 -0.02491
F25 -0.17340 0.27652 -0.05964
F26 -0.02416 0.03008 0.02195
F27 0.01110 0.07160 -0.02394
F28 -0.00305 0.03042 0.01063
F29 -0.03729 -0.02377 0.01638
F30 0.02449 -0.04507 0.05313
F31 0.14282 0.12174 0.01034
F32 -0.10878 0.08352 0.12082
F33 -0.06101 0.07774 -0.08240
F34 0.04788 -0.03137 -0.06538
F35 -0.04437 -0.14581 -0.00025
F36 -0.14950 0.09744 -0.06746
F37 0.01661 -0.05249 0.02398
F38 0.00801 -0.05844 -0.04584
F39 -0.03917 -0.08174 -0.01730
F40 -0.32851 -0.22354 -0.09301
F41 -0.02560 -0.01978 -0.00476
F42 -0.08580 -0.09820 -0.00787
F43 0.04687 0.04329 0.00499
F44 0.08808 -0.13322 0.04541
F45 0.14154 0.10316 0.07683
F46 0.13609 -0.09982 0.02963
Zr1 0.09874 -0.04949 0.00504
Zr2 0.12742 -0.16612 -0.09420
In1 0.04652 0.03925 -0.02435
In2 -0.08274 0.09948 -0.01905
In3 0.02434 -0.03424 -0.05856
In4 -0.03253 0.03003 0.07740
In5 -0.14859 0.15118 0.01776
In6 0.03790 -0.07203 -0.01127
Ta1 -0.09375 -0.26554 0.18195
Ta2 0.11281 0.31539 -0.13431
Ta3 0.19659 -0.36052 0.11632
Ta4 0.13241 0.16067 -0.07599
```

A change of one cycle is a polarisation of one electron's charge times that vector over the volume. For the strain yy the phases change by -0.00485, -0.00081, 0.00018 over 2%. Multiplying by the unstrained vectors, dividing by 797.88 Å³ and by the strain, and taking 1 e/Å² as 16.022 C/m² gives -0.025, -0.007, 0.003 C/m² along x, y and z. Here and below a 3×6 matrix has the polarisation along x, y and z as rows and the strains xx, yy, zz, yz, xz and xy as columns. With the atoms held, and averaged over the symmetry, the piezoelectric tensor e in C/m² is:

```
 0.018  -0.025   0.002   0.001   0.011   0.012
 0.014  -0.007  -0.007   0.000   0.002  -0.021
 0.009   0.003  -0.006  -0.012  -0.005   0.003
```

Real atoms don't stay put. The strain's forces on them, Λ, shift them by Φ⁻¹Λ, where Φ is the force constants, and the Born charges turn those shifts into a polarisation. The shifts, in Å for a strain of 1, are the following for one atom of each site, along x, y and z:

| Site | xx | yy | zz | yz | xz | xy |
| --- | --- | --- | --- | --- | --- | --- |
| F1 | 2.41 -1.58 0.14 | 1.61 0.20 -1.19 | 2.47 0.27 -2.01 | -1.50 -3.09 -1.08 | -3.41 -0.16 0.04 | -2.40 0.20 -0.08 |
| F2 | 0.89 -3.02 -0.22 | 0.30 0.46 -0.89 | 1.32 0.07 0.57 | -0.16 -3.37 0.58 | -2.77 0.45 -1.09 | -2.16 1.12 -1.02 |
| F3 | -1.74 -1.52 -0.07 | 0.24 -1.00 -1.32 | -0.86 -0.45 0.13 | -0.34 -0.40 0.00 | -0.98 -0.47 0.14 | -1.88 -0.68 0.20 |
| F4 | -1.87 -1.50 -0.72 | -1.80 1.56 0.50 | -0.69 0.15 -1.17 | 1.38 -1.10 0.18 | -1.55 0.04 -0.06 | -1.07 -1.12 -0.01 |
| F5 | -1.17 -1.14 -0.88 | -0.07 2.35 -1.71 | -1.04 -0.68 -2.85 | -0.55 -2.50 -0.64 | -1.52 0.26 0.41 | -1.42 -0.65 0.36 |
| F6 | 1.81 -1.37 -2.87 | 0.15 1.32 -2.31 | 0.02 1.28 -4.05 | 0.03 -3.47 0.83 | -2.81 -0.29 0.87 | -1.87 0.13 -0.10 |
| F7 | -3.37 -3.62 -0.46 | -0.93 2.53 -0.69 | -3.68 -0.57 -1.85 | 0.14 -2.74 2.09 | -1.69 0.39 -0.87 | -0.59 -0.66 -1.35 |
| F8 | -0.84 -5.17 0.40 | -0.02 -0.76 -0.26 | -0.77 -1.69 1.98 | -0.08 -2.77 -2.40 | -3.58 0.69 -1.64 | -2.88 -1.06 0.49 |
| F9 | 0.74 2.25 3.28 | 0.23 -1.57 2.71 | 2.04 0.40 6.23 | 0.98 3.93 1.13 | 4.41 0.73 -0.49 | 1.46 0.53 -0.68 |
| F10 | -2.67 2.17 1.39 | -1.12 -0.46 1.50 | -1.00 0.55 3.08 | 0.29 2.89 0.59 | 3.15 0.16 -0.19 | 2.05 -0.63 -0.90 |
| F11 | 1.14 0.24 0.12 | 0.07 -0.53 -0.24 | 0.30 -0.13 -0.60 | -0.61 -0.27 -0.56 | -0.43 0.06 0.27 | 0.55 0.44 0.16 |
| F12 | 2.64 0.16 -0.12 | 1.58 -2.36 0.21 | 0.45 -0.26 0.67 | -0.28 1.61 0.28 | 1.54 -0.35 -0.01 | 2.26 -0.69 -0.79 |
| F13 | 2.06 2.50 -0.24 | 0.62 0.00 -0.64 | 0.67 0.46 0.32 | -0.28 0.53 0.86 | 0.35 -0.04 -0.49 | 2.94 0.68 0.72 |
| F14 | -0.92 0.20 0.08 | -0.32 -1.69 0.94 | -0.03 -0.32 -0.19 | 0.23 1.44 -0.12 | 0.89 0.07 -0.10 | 1.30 -1.52 -0.14 |
| F15 | 1.12 3.02 0.11 | -0.07 -0.53 0.67 | 1.12 -0.95 0.68 | -0.44 3.49 2.23 | 3.18 0.13 0.86 | 3.17 0.84 -0.36 |
| F16 | 1.09 -2.19 -1.22 | -1.25 -0.14 -2.05 | -2.78 0.25 -4.79 | 1.18 -1.81 -0.50 | -2.42 -0.06 0.99 | -2.28 -0.32 0.37 |
| F17 | -1.43 2.30 0.62 | -1.61 -0.83 1.08 | -1.66 -0.56 0.71 | 0.13 2.98 -0.41 | 2.37 0.25 -0.16 | 2.94 -0.48 0.50 |
| F18 | 1.47 0.90 0.59 | 0.81 -0.26 0.58 | 0.17 0.17 0.35 | 0.32 0.15 -0.11 | 0.01 0.10 -0.11 | -1.09 0.45 -0.45 |
| F19 | 2.58 -1.05 -1.12 | 1.41 -0.99 -0.71 | 0.53 -0.40 -1.08 | -1.01 -0.36 0.16 | -0.23 0.17 0.27 | 0.49 -0.40 -1.34 |
| F20 | 0.35 0.40 -0.25 | 0.64 -1.40 -0.12 | 0.16 0.24 -1.90 | 0.66 -1.14 -0.22 | -0.37 0.17 0.00 | -1.15 0.55 0.31 |
| F21 | 1.94 2.86 1.06 | -0.28 -3.23 1.05 | -0.03 -0.28 2.97 | 0.42 3.35 -1.41 | 3.90 -0.62 -0.84 | 2.00 -0.13 0.43 |
| F22 | -1.62 1.59 1.71 | -1.34 -0.83 2.57 | -0.85 0.21 3.46 | 0.04 3.03 -1.01 | 2.62 -0.17 -0.67 | 2.63 -0.83 -0.46 |
| F23 | 0.89 1.48 0.42 | 0.95 0.60 0.62 | -0.23 -0.61 2.18 | -0.30 1.47 0.22 | 2.23 0.36 -0.26 | 2.13 0.39 0.01 |
| F24 | 0.53 -1.89 -0.15 | 0.23 1.18 -2.17 | 1.13 -0.93 -0.87 | -0.60 -3.14 -0.05 | -2.61 0.39 -0.25 | -2.39 0.12 -0.40 |
| F25 | -1.46 -2.24 -1.60 | -0.09 3.97 -1.59 | -1.62 -0.40 -2.76 | -0.29 -3.98 0.66 | -4.34 -1.10 -1.34 | -1.42 0.13 -0.62 |
| F26 | 3.38 -3.17 -0.45 | 0.18 -1.50 0.48 | 0.86 -0.65 -1.68 | 0.35 -0.78 -1.36 | -1.89 -0.27 0.08 | -1.34 -0.71 0.44 |
| F27 | -1.62 -1.97 -2.01 | -2.81 0.38 -1.92 | -0.75 -0.27 -2.15 | 0.62 -1.26 0.78 | -1.41 -0.03 0.12 | -1.47 -1.18 -0.99 |
| F28 | 2.95 0.00 0.87 | 0.46 3.11 -1.14 | 0.73 0.32 -1.59 | 0.35 -1.28 0.58 | -1.95 -0.43 0.13 | -0.60 -0.32 -0.07 |
| F29 | 0.88 -1.45 -2.16 | -0.63 3.82 -0.87 | 0.09 0.90 -2.71 | -0.67 -2.91 0.69 | -3.97 0.75 0.20 | -2.50 0.82 0.68 |
| F30 | 1.06 -1.46 -1.88 | 2.95 3.43 -2.76 | 3.64 2.34 -5.82 | -0.55 -4.12 -0.23 | -1.95 -1.31 0.55 | -1.02 0.57 -0.20 |
| F31 | -1.49 -0.85 -1.76 | 1.54 1.32 -3.38 | 1.12 0.77 -4.71 | 0.21 -3.88 -0.56 | -3.55 0.02 0.04 | -2.83 0.43 -0.34 |
| F32 | -1.73 0.35 2.03 | 1.04 0.00 3.00 | 1.61 0.15 5.41 | -2.32 1.09 -0.32 | 3.42 -1.94 -0.68 | 3.01 -1.85 0.23 |
| F33 | -2.48 2.50 2.45 | -1.24 -0.32 1.96 | -0.98 0.60 3.08 | 1.02 2.89 0.55 | 2.81 0.05 -0.19 | 2.04 -0.45 1.32 |
| F34 | -2.38 2.79 -0.72 | -1.27 -0.87 0.87 | -1.24 0.58 0.85 | -0.10 2.74 -0.52 | 2.86 -0.40 0.98 | 1.86 -1.13 1.53 |
| F35 | 1.14 1.82 0.70 | 0.59 -0.40 0.78 | -0.54 0.16 2.01 | 0.28 2.36 -0.16 | 1.87 -0.08 -0.23 | 0.82 1.83 0.34 |
| F36 | -1.13 1.47 0.42 | -0.70 -1.30 0.39 | -0.32 0.19 -0.19 | 0.00 0.24 0.02 | 0.74 0.03 0.11 | 0.44 -0.25 0.38 |
| F37 | 1.10 1.13 1.00 | 0.87 -0.78 1.66 | 1.27 0.02 1.29 | 0.69 1.20 -0.08 | 0.87 0.08 -0.11 | -0.58 0.05 0.18 |
| F38 | 2.18 -2.05 -1.37 | 1.41 3.26 -0.47 | 1.56 -0.12 -1.27 | -0.46 -3.74 0.08 | -3.27 0.98 2.00 | -2.04 2.26 0.81 |
| F39 | 1.42 -2.66 -2.02 | 0.38 1.92 -1.47 | -0.07 0.00 -1.23 | -0.40 -2.49 0.07 | -2.62 0.11 0.70 | -2.46 0.75 0.01 |
| F40 | 2.20 2.49 -1.85 | -0.47 -0.43 0.62 | 1.33 -0.69 1.51 | 0.86 3.43 0.09 | 4.22 0.09 0.68 | 1.87 1.97 -0.35 |
| F41 | -1.66 -1.26 -0.55 | 0.03 -2.26 0.63 | -0.87 -0.42 -1.23 | -0.63 -0.31 -0.36 | -0.18 0.22 -0.08 | 0.89 -0.32 0.88 |
| F42 | -2.39 2.52 0.79 | -0.85 1.53 -0.31 | -0.33 -0.15 1.13 | 0.35 1.75 -0.55 | 1.31 0.17 0.30 | 0.53 0.99 0.06 |
| F43 | -2.13 2.13 0.82 | 0.75 -1.29 0.46 | -0.78 -0.03 1.10 | -0.65 -0.36 1.09 | -0.04 -0.16 0.03 | 0.86 1.15 -1.11 |
| F44 | 1.35 2.58 0.67 | 0.55 -3.66 1.06 | -0.19 -0.35 3.04 | 0.73 4.12 -1.07 | 2.23 0.19 0.53 | 0.04 1.08 1.81 |
| F45 | -2.48 1.21 3.09 | -1.32 -1.74 2.69 | -0.83 0.53 3.42 | -0.12 3.31 0.38 | 2.99 0.71 -0.54 | 1.70 -0.67 -0.26 |
| F46 | -1.65 -0.42 0.85 | 0.25 -0.96 0.76 | -0.70 -0.21 1.96 | 0.56 2.83 0.07 | 2.34 0.00 0.28 | 0.01 -0.35 -0.30 |
| Zr1 | -0.37 0.67 0.08 | 0.11 -0.54 0.01 | -0.37 0.04 0.24 | 0.26 0.86 -0.16 | 0.82 0.07 0.05 | -0.04 0.37 0.12 |
| Zr2 | 0.83 0.60 0.01 | 0.81 -0.36 0.40 | 0.23 -0.06 0.36 | -0.14 0.47 0.31 | 0.59 0.14 -0.14 | 1.39 0.00 0.18 |
| In1 | -0.18 -1.65 -1.56 | -0.28 1.24 -1.75 | -0.10 0.12 -2.10 | 0.04 -2.37 -0.03 | -2.42 -0.12 0.08 | -2.06 -0.09 -0.17 |
| In2 | 0.03 1.86 1.21 | -0.65 -1.02 2.06 | -0.02 -0.12 1.57 | 0.33 2.52 -0.39 | 1.87 0.02 -0.19 | 2.49 -0.18 -0.37 |
| In3 | -0.54 -1.22 -0.04 | -0.20 -0.18 -0.45 | -0.27 -0.18 -1.02 | 0.37 -0.79 -0.29 | -0.88 0.12 0.10 | -1.26 -0.57 0.40 |
| In4 | 0.70 -1.35 0.35 | -0.23 0.70 -0.37 | 0.71 -0.31 -2.08 | -0.17 -1.92 -0.21 | -2.59 -0.20 -0.08 | -1.59 -0.37 -0.08 |
| In5 | -1.11 1.61 1.28 | -1.10 -1.80 0.81 | -0.27 0.26 1.80 | 0.10 2.12 0.08 | 2.36 0.15 0.14 | 0.80 -0.56 0.23 |
| In6 | 0.33 -0.23 -0.33 | 0.29 0.66 -0.62 | 0.32 0.12 -1.09 | -0.09 -0.80 0.09 | -1.08 -0.11 0.04 | -0.34 0.07 -0.24 |
| Ta1 | -0.14 -3.16 -1.07 | -0.21 0.71 -1.53 | -0.94 -0.22 -1.97 | -0.15 -3.16 -0.14 | -3.18 -0.05 -0.35 | -2.47 -0.20 -0.15 |
| Ta2 | -0.35 2.61 1.49 | -0.51 -1.30 2.12 | -0.06 0.16 2.67 | 0.02 3.30 0.11 | 3.34 -0.16 -0.38 | 3.03 -0.50 0.09 |
| Ta3 | 0.31 -1.81 -1.65 | 0.96 2.97 -2.09 | 0.96 0.52 -3.05 | -0.44 -3.74 0.15 | -3.34 -0.15 0.37 | -2.31 0.75 -0.06 |
| Ta4 | -0.58 2.59 1.29 | -0.64 -1.93 1.86 | 0.06 0.17 3.29 | 0.37 3.90 0.01 | 3.73 0.37 0.19 | 1.80 0.24 0.18 |

They add this to e, in C/m²:

```
-0.099  -0.097   0.041   0.031  -0.012  -0.022
 0.041  -0.068   0.024   0.060   0.003  -0.045
 0.046   0.035  -0.033  -0.014  -0.014   0.009
```

So the whole tensor is:

```
-0.081  -0.122   0.043   0.032   0.000  -0.010
 0.056  -0.075   0.017   0.060   0.004  -0.066
 0.056   0.038  -0.039  -0.026  -0.019   0.012
```

Its largest entry has a size of 0.12 ± 0.01 C/m². Worked out again, it changes by 0.001 with every frequency raised by 0.10%, as the tests moved the first frozen mode, with its noise added in quadrature. With the field's response in HSE06 instead it is 0.12 C/m², which the error bar leaves out.

The same shifts lower the elastic constants by ΛᵀΦ⁻¹Λ/V, from a mean of 221.2 GPa for C₁₁, C₂₂ and C₃₃ with the atoms held to 46.8. At zero field, in GPa, they are:

```
36.0  11.2   8.6   7.3   1.2  -0.8
11.2  67.2  20.1  -3.7   0.6   0.0
 8.6  20.1  37.2  -1.8   3.0  -0.4
 7.3  -3.7  -1.8  20.1  -2.5  -1.4
 1.2   0.6   3.0  -2.5  22.8   8.0
-0.8   0.0  -0.4  -1.4   8.0  15.9
```

The response to a stress is d = e C⁻¹, in pC/N:

```
-2.85  -2.13   3.07   2.51   0.25  -0.57
 1.16  -1.47   0.89   2.28   2.00  -4.85
 2.34   0.64  -1.92  -2.28  -1.44   1.34
```

Over all directions, the largest longitudinal coefficient, the charge on two faces for a force across them, is 4.9 ± 0.1 pC/N, along (-0.58, -0.75, 0.31). Worked out again, it changes by 0.09 with every frequency raised by 0.10%, as the tests moved the first frozen mode, with its noise added in quadrature; by 0.01 with the Born charges raised by the program's estimate of their error. In quadrature those give 0.09. With the field's response in HSE06 instead it is 4.9 pC/N, which the error bar leaves out. The strained cells' mesh, cutoff and step weren't tested, and aren't in these error bars. In Kelvin's form, which doubles the shear constants, the lowest eigenvalue of the elastic constants is 20.3 GPa.

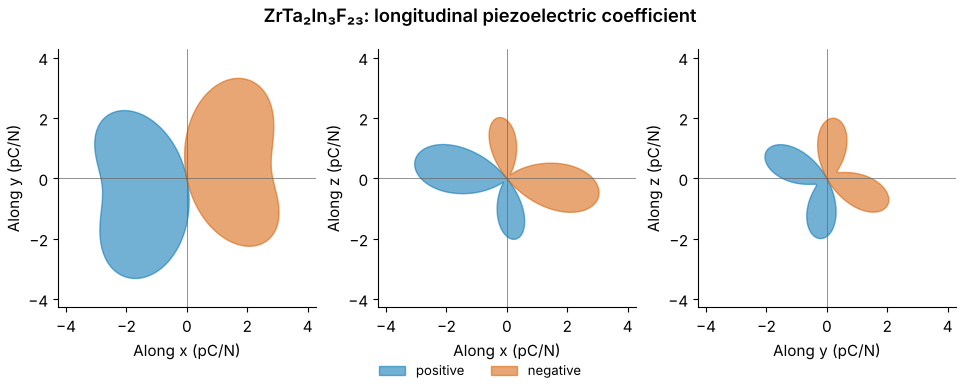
The longitudinal piezoelectric coefficient of polymorph F2 of ZrTa2In3F23 in the three Cartesian planes. The distance from the centre is its size along that direction, and the colour its sign. A plane that looks empty has almost none.

## Polarisation

The point group 1 is polar. A polarisation has a meaning only against a non-polar reference, and the nearest centrosymmetric arrangement that was found in this cell needs an atom to move by 3.18 Å, so none is given.

## Second harmonics

Third-order perturbation theory in r²SCAN gives the electrons' static second-order susceptibility, half of which is the second-harmonic tensor. In pm/V, with the harmonic's polarisation as rows and the pump's pairs xx, yy, zz, yz, xz and xy as columns, it returned the susceptibility:

```
-0.2111   0.1672   0.0268   0.0089  -0.0843  -0.0668
-0.0668   0.3219   0.1480  -0.0098   0.0089   0.1672
-0.0843  -0.0098  -0.0288   0.1480   0.0268   0.0089
```

Halved and averaged over the symmetry, that is:

```
-0.106   0.084   0.013   0.004  -0.042  -0.033
-0.033   0.161   0.074  -0.005   0.004   0.084
-0.042  -0.005  -0.014   0.074   0.013   0.004
```

The largest static second-harmonic coefficient is d₂₂ = 0.1610 ± 0.0003 pm/V, and the root mean square for a powder is 0.113. That error bar is the program's own estimate, and leaves out the cutoff and the relaxation's tolerance, which can matter more. These are the limits at long wavelength. The indices' dispersion, which decides whether the phases can be matched, isn't included.

The error bars are numerical, and rounded up. They leave out the functional's own error, which is usually the larger, and all effects of temperature.

These are this log's own runs. The modes and the unstrained crystal's tensors are from those of the earlier logs, whose wall times name their builds.

```
Our DFT code, r²SCAN+rVV10, the stress and forces of a strained cell: 58 atoms (P1 at rest), 5×3×2 k-points, 500 eV, 26 s (median of 12 runs) on one NVIDIA H100 GPU
```

## Limits

All values are at 0 K, for a single domain.
